# The statistical mechanics of NaCr3Cl8O

The nominal charges in NaCr3Cl8O are Na +1, Cr +3, Cl -1 and O -2. This works out the orderings within each of its polymorphs, which polymorph is lowest at each temperature, and whether it would split into other compounds. These energies come from a learned interatomic potential, not from DFT, and are for static structures at zero pressure. Heights are in meV per atom above the lowest state that the search found. A structure is given by its space group, its conventional cell in Å and degrees, and one atom of each site, with its Wyckoff position and fractional coordinates. Wave vectors and meshes refer to the primitive cell that was calculated, which isn't always the one printed. An atom's neighbours are those within 1.2 times the distance of its nearest, with each distance scaled by the two atoms' covalent radii, and any within the sum of those radii.

## Exchanges

The energy in eV to exchange two atoms and relax, from the cheapest to the dearest exchange tried:
In S1, in a cell of 52 atoms: O with Cl, 0.17 to 1.32; Na with Cr, 2.08 to 3.11.
In S3, in a cell of 52 atoms: O with Cl, 0.42 to 0.95; Na with Cr, 2.11 to 3.17.
In S18, in a cell of 52 atoms: O with Cl, 0.23 to 0.84; Na with Cr, 1.85 to 3.06.
In S20, in a cell of 52 atoms: O with Cl, 0.36 to 1.21; Na with Cr, 1.97 to 3.20.

## Framework F1

Framework F1 was taken from state S1. In its cell of 52 atoms, O and Cl share sites, which gives 58905 arrangements. With the shared sites taken as alike it has space group P-1, and 4 symmetry operations map the cell on itself. 2165 distinct ones were relaxed. A lattice cluster expansion proposed most of them, by importance sampling, but every energy is the potential's own.

At 300 K, kT = 0.02585 eV. For F1, the 10 largest terms g exp(−ΔE/kT), with ΔE in eV for the cell of 52 atoms above its lowest ordering, and g the number of arrangements that an ordering stands for:
1 × exp(−0.0000/0.02585) = 1
1 × exp(−0.1124/0.02585) = 0.01295
4 × exp(−0.1542/0.02585) = 0.01026
4 × exp(−0.1550/0.02585) = 0.009973
2 × exp(−0.1453/0.02585) = 0.007249
2 × exp(−0.1491/0.02585) = 0.006259
2 × exp(−0.1639/0.02585) = 0.003535
4 × exp(−0.1943/0.02585) = 0.00218
2 × exp(−0.1802/0.02585) = 0.001876
4 × exp(−0.2536/0.02585) = 0.0002201
The other 2155 orderings add 0.0006838.
Z = 1.055, so F = −kT ln Z = -0.0014 eV for the cell, or -0.03 meV/atom. The mean ΔE is 0.0077 eV, so S = ln Z + ⟨ΔE⟩/kT = 0.054 + 0.299 = 0.353 k for the cell, against ln 58905 = 10.983 k for a random arrangement.

At 900 K, kT = 0.07756 eV. For F1, the 10 largest terms g exp(−ΔE/kT), with ΔE in eV for the cell of 52 atoms above its lowest ordering, and g the number of arrangements that an ordering stands for:
1 × exp(−0.0000/0.07756) = 1
4 × exp(−0.1542/0.07756) = 0.5475
4 × exp(−0.1550/0.07756) = 0.5424
4 × exp(−0.1943/0.07756) = 0.3267
2 × exp(−0.1453/0.07756) = 0.3072
2 × exp(−0.1491/0.07756) = 0.2925
2 × exp(−0.1639/0.07756) = 0.2418
1 × exp(−0.1124/0.07756) = 0.2348
2 × exp(−0.1802/0.07756) = 0.1958
4 × exp(−0.2536/0.07756) = 0.1521
The other 2155 orderings add 2.788.
Z = 6.629, so F = −kT ln Z = -0.1467 eV for the cell, or -2.82 meV/atom. The mean ΔE is 0.2483 eV, so S = ln Z + ⟨ΔE⟩/kT = 1.891 + 3.201 = 5.093 k for the cell, against ln 58905 = 10.983 k for a random arrangement.

For F1 against temperature: the mean energy and the free energy of the arrangements (meV/atom above the lowest state, without vibrations), their entropy and heat capacity (k per atom), the lowest ordering's share, and the Warren–Cowley parameters of nearest shared sites (O-Cl), which are negative where unlike neighbours are commoner than by chance. Where the atoms' sizes differ much, that shell can miss the longer bonds, and since the parameters are normalised by the overall composition they can then pass their usual bounds. An ordering's symmetry copies count as arrangements here. A random arrangement's entropy is 0.211 k per atom.
100 K: E 0.0, F 0.0, S 0.000, C 0.000, lowest 100%, α -0.12
200 K: E 0.0, F 0.0, S 0.001, C 0.004, lowest 100%, α -0.12
300 K: E +0.1, F 0.0, S 0.007, C 0.032, lowest 95%, α -0.12
450 K: E +0.9, F -0.3, S 0.030, C 0.080, lowest 71%, α -0.12
600 K: E +2.1, F -0.8, S 0.056, C 0.096, lowest 44%, α -0.12; 1.1% rests on samples worth 7 independent ones
750 K: E +3.4, F -1.7, S 0.078, C 0.105, lowest 26%, α -0.11; 3.8% rests on samples worth 15 independent ones
900 K: E +4.8, F -2.8, S 0.098, C 0.110, lowest 15%, α -0.10; 8.4% rests on samples worth 29 independent ones
1050 K: E +6.2, F -4.2, S 0.115, C 0.106, lowest 9.0%, α -0.09; 14% rests on samples worth 50 independent ones
1200 K: E +7.5, F -5.8, S 0.128, C 0.098, lowest 5.5%, α -0.08; 21% rests on samples worth 78 independent ones
1500 K: E +9.8, F -9.4, S 0.148, C 0.080, lowest 2.3%, α -0.07; 33% rests on samples worth 148 independent ones
1800 K: E +11.7, F -13.4, S 0.162, C 0.066, lowest 1.1%, α -0.06; 43% rests on samples worth 225 independent ones

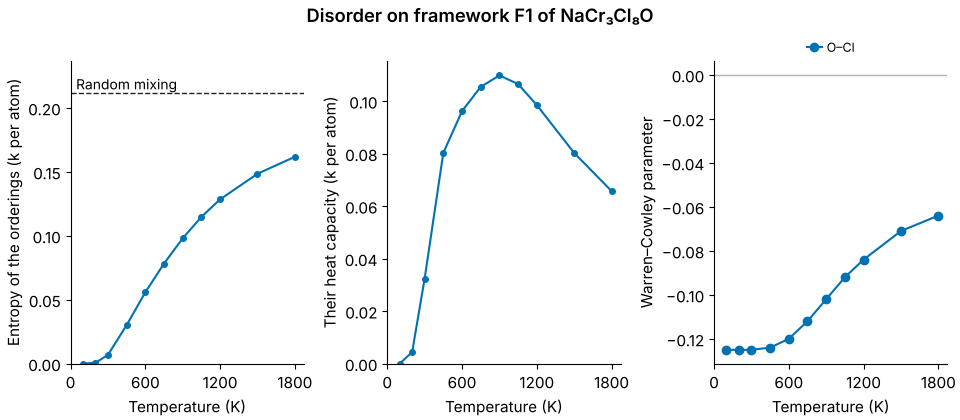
The orderings of framework F1 in equilibrium, without vibrations. Their entropy is 0.007 k per atom at 300 K and 0.098 at 900 K, against 0.211 for random mixing. A negative Warren–Cowley parameter means that unlike neighbours are commoner than by chance.

The lowest ordering of F1:
P-1; a 5.991, b 5.998, c 15.311, α 101.2, β 91.6, γ 95.5
Na 2i 0.394 0.855 0.834
Cr 2i 0.020 0.457 0.387
Cr 2i 0.962 0.101 0.733
Cr 2i 0.981 0.215 0.936
Cl 2i 0.242 0.113 0.038
Cl 2i 0.206 0.895 0.637
Cl 2i 0.758 0.202 0.609
Cl 2i 0.193 0.440 0.725
Cl 2i 0.740 0.746 0.713
Cl 2i 0.779 0.624 0.492
Cl 2i 0.709 0.281 0.832
Cl 2i 0.208 0.562 0.944
O 2i 0.890 0.933 0.164
Na has 6 Cl/O at 2.22–3.03 Å; Cr has 6 Cl/O at 1.84–2.44 Å.
Volume 20.64 Å³/atom. Energy 0.0 meV/atom.

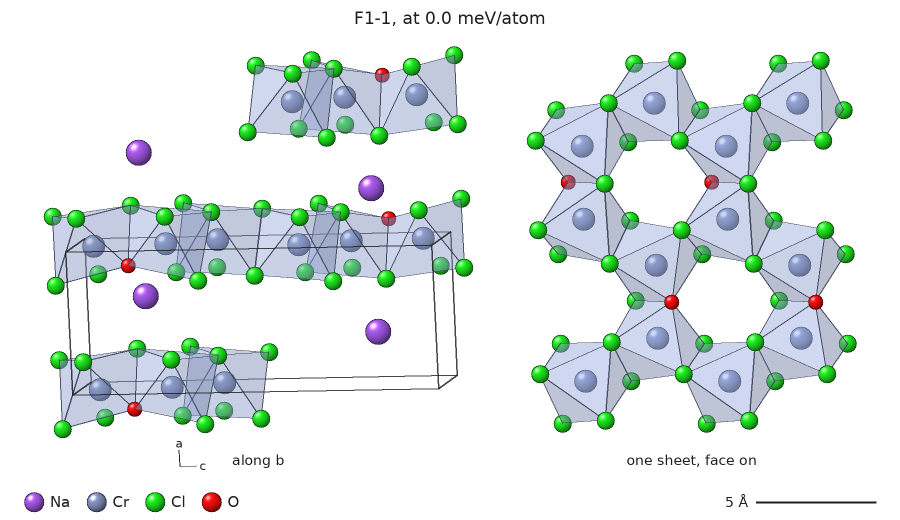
F1-1, at 0.0 meV/atom, seen along b (left) and as one sheet, face on (right), with its conventional cell outlined. Polyhedra are drawn round Cr, and the bonds of Na are left out.

The special quasirandom structure of F1, relaxed:
P1; a 8.367, b 8.459, c 15.642, α 96.3, β 98.2, γ 90.7
Na 0.900 0.551 0.181
Na 0.084 0.583 0.826
Na 0.392 0.917 0.169
Na 0.599 0.180 0.884
Cr 0.772 0.769 0.593
Cr 0.454 0.445 0.279
Cr 0.221 0.217 0.388
Cr 0.411 0.395 0.050
Cr 0.565 0.545 0.720
Cr 0.625 0.600 0.960
Cr 0.282 0.273 0.606
Cr 0.928 0.933 0.289
Cr 0.748 0.735 0.396
Cr 0.869 0.860 0.054
Cr 0.057 0.041 0.712
Cr 0.119 0.095 0.942
Cl 0.904 0.097 0.828
Cl 0.078 0.834 0.173
Cl 0.069 0.825 0.956
Cl 0.686 0.452 0.380
Cl 0.273 0.487 0.379
Cl 0.001 0.209 0.278
Cl 0.065 0.290 0.497
Cl 0.238 0.436 0.163
Cl 0.951 0.143 0.047
Cl 0.337 0.545 0.615
Cl 0.733 0.498 0.614
Cl 0.170 0.371 0.945
Cl 0.772 0.516 0.840
Cl 0.016 0.766 0.696
Cl 0.104 0.314 0.710
Cl 0.406 0.605 0.831
Cl 0.615 0.380 0.168
Cl 0.166 0.944 0.388
Cl 0.762 0.011 0.390
Cl 0.409 0.171 0.289
Cl 0.494 0.716 0.284
Cl 0.545 0.786 0.495
Cl 0.440 0.211 0.498
Cl 0.720 0.951 0.167
Cl 0.364 0.110 0.039
Cl 0.426 0.670 0.049
Cl 0.829 0.047 0.610
Cl 0.233 0.002 0.611
Cl 0.661 0.883 0.942
Cl 0.272 0.026 0.829
Cl 0.512 0.268 0.713
Cl 0.617 0.812 0.715
O 0.868 0.728 0.308
O 0.872 0.722 0.495
O 0.804 0.649 0.045
O 0.559 0.393 0.974
Na has 5 or 6 Cl/O at 2.22–3.04 Å; Cr has 5 or 6 Cl/O at 1.76–2.53 Å (uncounted ones from 2.54).
Volume 20.93 Å³/atom. Energy +26.2 meV/atom.

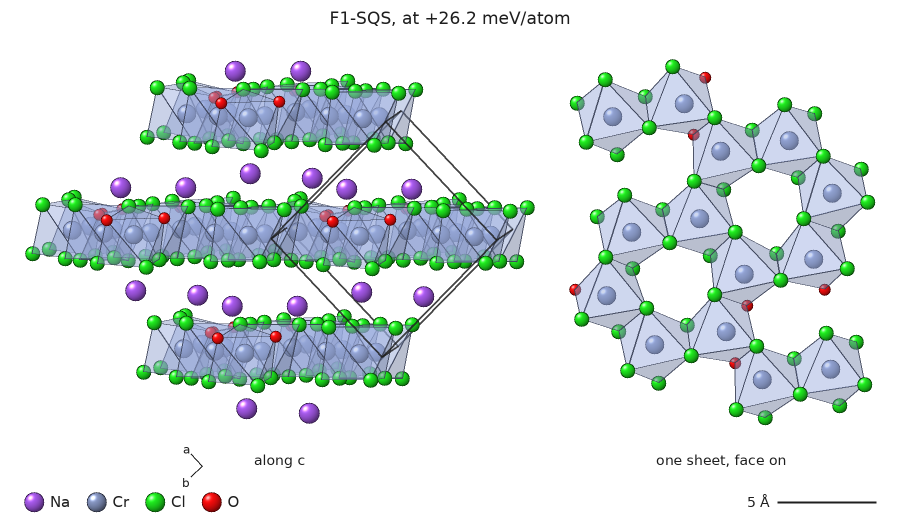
F1-SQS, at +26.2 meV/atom, seen along c (left) and as one sheet, face on (right), with its conventional cell outlined. Polyhedra are drawn round Cr, and the bonds of Na are left out.

## Framework F2

Framework F2 was taken from state S18. In its cell of 52 atoms, O and Cl share sites, which gives 58905 arrangements. With the shared sites taken as alike it has space group P-1, and 4 symmetry operations map the cell on itself. 1061 distinct ones were relaxed. A lattice cluster expansion proposed most of them, by importance sampling, but every energy is the potential's own.

At 300 K, kT = 0.02585 eV. For F2, the 10 largest terms g exp(−ΔE/kT), with ΔE in eV for the cell of 52 atoms above its lowest ordering, and g the number of arrangements that an ordering stands for:
2 × exp(−0.0000/0.02585) = 2
2 × exp(−0.0087/0.02585) = 1.429
4 × exp(−0.0395/0.02585) = 0.8673
2 × exp(−0.0286/0.02585) = 0.6616
1 × exp(−0.0113/0.02585) = 0.645
1 × exp(−0.0133/0.02585) = 0.5987
2 × exp(−0.0418/0.02585) = 0.3977
4 × exp(−0.0849/0.02585) = 0.1501
4 × exp(−0.0902/0.02585) = 0.1223
2 × exp(−0.1167/0.02585) = 0.02187
The other 1051 orderings add 0.06998.
Z = 6.964, so F = −kT ln Z = -0.0502 eV for the cell, or -0.96 meV/atom. The mean ΔE is 0.0195 eV, so S = ln Z + ⟨ΔE⟩/kT = 1.941 + 0.754 = 2.695 k for the cell, against ln 58905 = 10.983 k for a random arrangement.

At 900 K, kT = 0.07756 eV. For F2, the 10 largest terms g exp(−ΔE/kT), with ΔE in eV for the cell of 52 atoms above its lowest ordering, and g the number of arrangements that an ordering stands for:
4 × exp(−0.0395/0.07756) = 2.403
2 × exp(−0.0000/0.07756) = 2
2 × exp(−0.0087/0.07756) = 1.788
2 × exp(−0.0286/0.07756) = 1.383
4 × exp(−0.0849/0.07756) = 1.339
4 × exp(−0.0902/0.07756) = 1.251
2 × exp(−0.0418/0.07756) = 1.167
1 × exp(−0.0113/0.07756) = 0.864
1 × exp(−0.0133/0.07756) = 0.8428
14.19 × exp(−0.2367/0.07756) = 0.6709
The other 1051 orderings add 15.41.
Z = 29.12, so F = −kT ln Z = -0.2615 eV for the cell, or -5.03 meV/atom. The mean ΔE is 0.1780 eV, so S = ln Z + ⟨ΔE⟩/kT = 3.371 + 2.295 = 5.667 k for the cell, against ln 58905 = 10.983 k for a random arrangement.

For F2 against temperature: the mean energy and the free energy of the arrangements (meV/atom above the lowest state, without vibrations), their entropy and heat capacity (k per atom), the lowest ordering's share, and the Warren–Cowley parameters of nearest shared sites (O-Cl), which are negative where unlike neighbours are commoner than by chance. Where the atoms' sizes differ much, that shell can miss the longer bonds, and since the parameters are normalised by the overall composition they can then pass their usual bounds. An ordering's symmetry copies count as arrangements here. A random arrangement's entropy is 0.211 k per atom.
100 K: E +3.3, F +3.0, S 0.034, C 0.015, lowest 60%, α -0.12
200 K: E +3.4, F +2.7, S 0.045, C 0.015, lowest 38%, α -0.12
300 K: E +3.6, F +2.3, S 0.052, C 0.020, lowest 29%, α -0.12
450 K: E +4.0, F +1.5, S 0.063, C 0.039, lowest 20%, α -0.12; 1.8% rests on samples worth 6 independent ones
600 K: E +4.6, F +0.6, S 0.078, C 0.063, lowest 14%, α -0.12; 6.3% rests on samples worth 12 independent ones
750 K: E +5.6, F -0.5, S 0.094, C 0.080, lowest 10%, α -0.12; 13% rests on samples worth 18 independent ones
900 K: E +6.6, F -1.8, S 0.109, C 0.087, lowest 6.9%, α -0.12; 22% rests on samples worth 28 independent ones
1050 K: E +7.8, F -3.3, S 0.123, C 0.088, lowest 4.7%, α -0.11; 30% rests on samples worth 41 independent ones
1200 K: E +8.9, F -5.0, S 0.134, C 0.087, lowest 3.3%, α -0.10; 38% rests on samples worth 59 independent ones
1500 K: E +11.1, F -8.7, S 0.153, C 0.079, lowest 1.7%, α -0.09; 51% rests on samples worth 104 independent ones
1800 K: E +12.9, F -12.8, S 0.166, C 0.067, lowest 0.9%, α -0.08; 61% rests on samples worth 151 independent ones

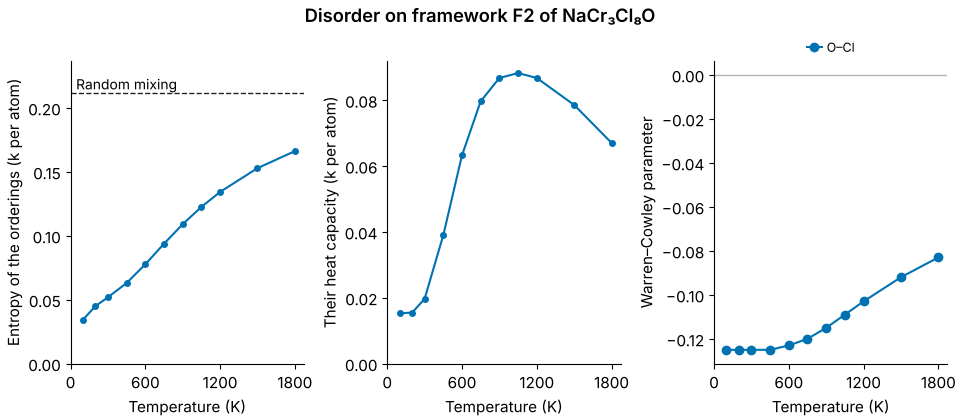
The orderings of framework F2 in equilibrium, without vibrations. Their entropy is 0.052 k per atom at 300 K and 0.109 at 900 K, against 0.211 for random mixing. A negative Warren–Cowley parameter means that unlike neighbours are commoner than by chance.

The lowest ordering of F2:
P1; a 6.002, b 8.234, c 11.676, α 80.3, β 88.7, γ 70.5
Na 0.260 0.707 0.637
Na 0.907 0.389 0.309
Cr 0.537 0.894 0.398
Cr 0.890 0.204 0.728
Cr 0.444 0.087 0.603
Cr 0.771 0.437 0.954
Cr 0.094 0.768 0.270
Cr 0.197 0.565 0.072
Cl 0.573 0.163 0.418
Cl 0.920 0.467 0.766
Cl 0.597 0.398 0.133
Cl 0.239 0.830 0.088
Cl 0.505 0.349 0.652
Cl 0.047 0.256 0.545
Cl 0.280 0.036 0.787
Cl 0.828 0.950 0.692
Cl 0.760 0.167 0.917
Cl 0.144 0.300 0.045
Cl 0.383 0.584 0.881
Cl 0.152 0.031 0.316
Cl 0.933 0.716 0.456
Cl 0.819 0.698 0.980
Cl 0.475 0.632 0.371
Cl 0.704 0.925 0.208
O 0.439 0.890 0.550
O 0.096 0.565 0.222
Na has 5 Cl/O at 2.23–2.89 Å; Cr has 6 Cl/O at 1.83–2.47 Å.
Volume 20.61 Å³/atom. Energy +3.2 meV/atom.

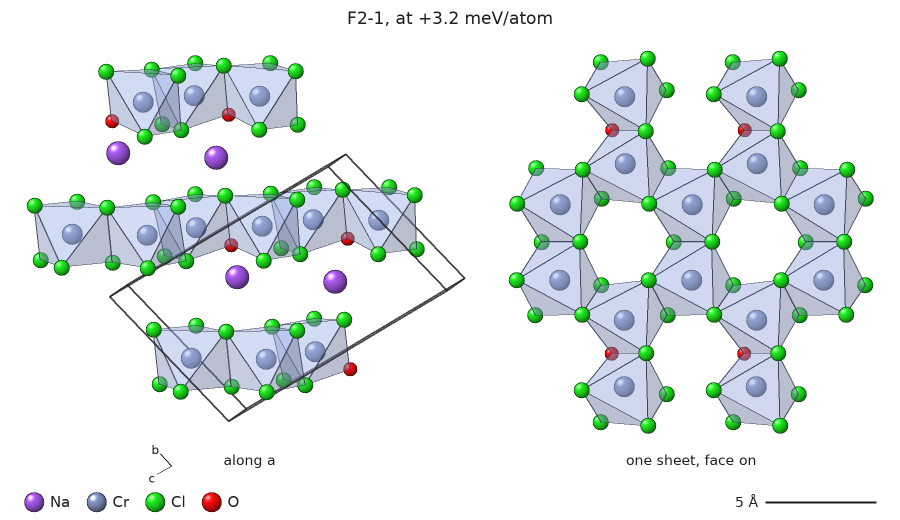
F2-1, at +3.2 meV/atom, seen along a (left) and as one sheet, face on (right), with its conventional cell outlined. Polyhedra are drawn round Cr, and the bonds of Na are left out.

The special quasirandom structure of F2, relaxed:
P1; a 8.462, b 11.863, c 11.900, α 91.2, β 99.3, γ 110.4
Na 0.660 0.909 0.327
Na 0.389 0.624 0.762
Na 0.657 0.444 0.262
Na 0.332 0.089 0.676
Cr 0.872 0.730 0.621
Cr 0.223 0.551 0.270
Cr 0.106 0.275 0.388
Cr 0.458 0.591 0.041
Cr 0.774 0.449 0.730
Cr 0.545 0.407 0.955
Cr 0.881 0.221 0.616
Cr 0.220 0.053 0.272
Cr 0.103 0.770 0.387
Cr 0.451 0.114 0.053
Cr 0.766 0.915 0.737
Cr 0.579 0.880 0.935
Cl 0.135 0.860 0.571
Cl 0.845 0.141 0.424
Cl 0.483 0.191 0.246
Cl 0.814 0.534 0.912
Cl 0.361 0.426 0.361
Cl 0.260 0.153 0.454
Cl 0.066 0.174 0.209
Cl 0.969 0.401 0.304
Cl 0.140 0.360 0.574
Cl 0.847 0.636 0.424
Cl 0.486 0.681 0.240
Cl 0.186 0.465 0.089
Cl 0.300 0.234 0.979
Cl 0.017 0.092 0.688
Cl 0.693 0.831 0.541
Cl 0.712 0.755 0.021
Cl 0.512 0.316 0.760
Cl 0.625 0.571 0.646
Cl 0.415 0.009 0.878
Cl 0.844 0.021 0.916
Cl 0.357 0.927 0.362
Cl 0.258 0.651 0.454
Cl 0.068 0.673 0.206
Cl 0.968 0.898 0.300
Cl 0.194 0.969 0.091
Cl 0.321 0.729 0.957
Cl 0.608 0.990 0.120
Cl 0.021 0.605 0.698
Cl 0.730 0.346 0.547
Cl 0.696 0.270 0.033
Cl 0.634 0.070 0.645
Cl 0.929 0.325 0.793
O 0.570 0.829 0.783
O 0.427 0.507 0.903
O 0.574 0.490 0.094
O 0.898 0.826 0.751
Na has 5 or 6 Cl/O at 2.16–3.00 Å; Cr has 4 or 6 Cl/O at 1.78–2.52 Å (uncounted ones from 2.58).
Volume 21.18 Å³/atom. Energy +28.9 meV/atom.

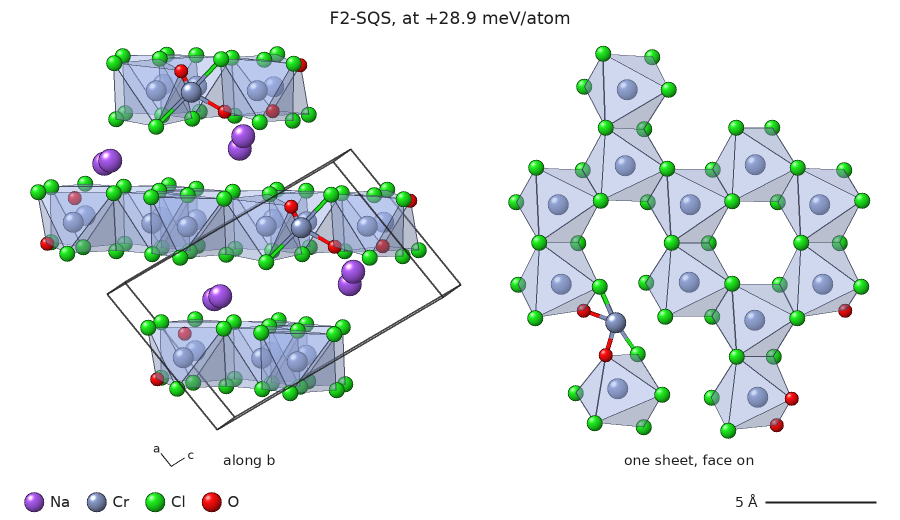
F2-SQS, at +28.9 meV/atom, seen along b (left) and as one sheet, face on (right), with its conventional cell outlined. Polyhedra are drawn round Cr where four to nine neighbours enclose it, and the bonds of Na are left out.

## Framework F3

Framework F3 was taken from state S20. In its cell of 52 atoms, O and Cl share sites, which gives 58905 arrangements. With the shared sites taken as alike it has space group P1, and 2 symmetry operations map the cell on itself. 1080 distinct ones were relaxed. A lattice cluster expansion proposed most of them, by importance sampling, but every energy is the potential's own. In 31 the atoms left the framework as they relaxed.

At 300 K, kT = 0.02585 eV. For F3, the 10 largest terms g exp(−ΔE/kT), with ΔE in eV for the cell of 52 atoms above its lowest ordering, and g the number of arrangements that an ordering stands for:
2 × exp(−0.0147/0.02585) = 1.134
1 × exp(−0.0000/0.02585) = 1
1 × exp(−0.0257/0.02585) = 0.3695
1 × exp(−0.0463/0.02585) = 0.1666
2 × exp(−0.0721/0.02585) = 0.1231
1 × exp(−0.1005/0.02585) = 0.02048
2 × exp(−0.1265/0.02585) = 0.01498
2 × exp(−0.1371/0.02585) = 0.009961
1 × exp(−0.1294/0.02585) = 0.006694
2 × exp(−0.1851/0.02585) = 0.001553
The other 1070 orderings add 0.001137.
Z = 2.848, so F = −kT ln Z = -0.0271 eV for the cell, or -0.52 meV/atom. The mean ΔE is 0.0174 eV, so S = ln Z + ⟨ΔE⟩/kT = 1.047 + 0.672 = 1.719 k for the cell, against ln 58905 = 10.983 k for a random arrangement.

At 900 K, kT = 0.07756 eV. For F3, the 10 largest terms g exp(−ΔE/kT), with ΔE in eV for the cell of 52 atoms above its lowest ordering, and g the number of arrangements that an ordering stands for:
2 × exp(−0.0147/0.07756) = 1.655
91.28 × exp(−0.3494/0.07756) = 1.009
1 × exp(−0.0000/0.07756) = 1
2 × exp(−0.0721/0.07756) = 0.7897
1 × exp(−0.0257/0.07756) = 0.7176
1 × exp(−0.0463/0.07756) = 0.5502
2 × exp(−0.1265/0.07756) = 0.3914
2 × exp(−0.1371/0.07756) = 0.3416
1 × exp(−0.1005/0.07756) = 0.2736
1 × exp(−0.1294/0.07756) = 0.1885
The other 1070 orderings add 1.616.
Z = 8.532, so F = −kT ln Z = -0.1663 eV for the cell, or -3.20 meV/atom. The mean ΔE is 0.1426 eV, so S = ln Z + ⟨ΔE⟩/kT = 2.144 + 1.839 = 3.983 k for the cell, against ln 58905 = 10.983 k for a random arrangement.

For F3 against temperature: the mean energy and the free energy of the arrangements (meV/atom above the lowest state, without vibrations), their entropy and heat capacity (k per atom), the lowest ordering's share, and the Warren–Cowley parameters of nearest shared sites (O-Cl), which are negative where unlike neighbours are commoner than by chance. Where the atoms' sizes differ much, that shell can miss the longer bonds, and since the parameters are normalised by the overall composition they can then pass their usual bounds. An ordering's symmetry copies count as arrangements here. A random arrangement's entropy is 0.211 k per atom.
100 K: E +3.6, F +3.5, S 0.018, C 0.017, lowest 70%, α -0.12; 100% has left the framework
200 K: E +3.7, F +3.2, S 0.027, C 0.013, lowest 46%, α -0.12; 97% has left the framework
300 K: E +3.8, F +3.0, S 0.033, C 0.015, lowest 35%, α -0.12; 92% has left the framework
450 K: E +4.1, F +2.5, S 0.040, C 0.024, lowest 26%, α -0.12; 85% has left the framework
600 K: E +4.5, F +1.9, S 0.050, C 0.044, lowest 20%, α -0.12; 76% has left the framework; 2.9% rests on samples worth 2 independent ones
750 K: E +5.2, F +1.2, S 0.062, C 0.069, lowest 16%, α -0.12; 65% has left the framework; 9.2% rests on samples worth 2 independent ones
900 K: E +6.3, F +0.3, S 0.077, C 0.085, lowest 12%, α -0.11; 53% has left the framework; 19% rests on samples worth 2 independent ones
1050 K: E +7.4, F -0.8, S 0.090, C 0.092, lowest 8.6%, α -0.10; 43% has left the framework; 29% rests on samples worth 3 independent ones
1200 K: E +8.6, F -2.0, S 0.103, C 0.094, lowest 6.2%, α -0.10; 34% has left the framework; 39% rests on samples worth 4 independent ones
1500 K: E +11.0, F -5.0, S 0.124, C 0.091, lowest 3.3%, α -0.09; 21% has left the framework; 54% rests on samples worth 7 independent ones
1800 K: E +13.3, F -8.4, S 0.140, C 0.085, lowest 1.9%, α -0.08; 13% has left the framework; 64% rests on samples worth 12 independent ones

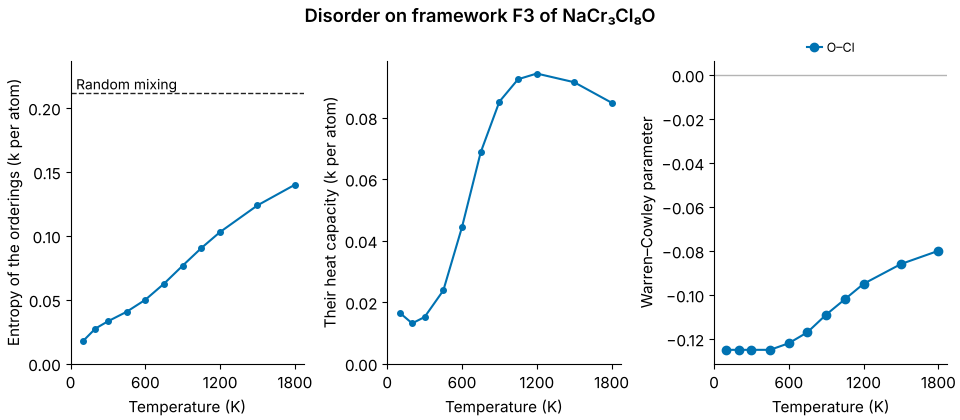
The orderings of framework F3 in equilibrium, without vibrations. Their entropy is 0.033 k per atom at 300 K and 0.077 at 900 K, against 0.211 for random mixing. A negative Warren–Cowley parameter means that unlike neighbours are commoner than by chance; up to 100% of the weight is on orderings that left the framework.

The lowest ordering of F3:
P1; a 5.845, b 7.998, c 12.459, α 81.4, β 87.6, γ 69.0
Na 0.866 0.205 0.818
Na 0.203 0.721 0.166
Cr 0.471 0.078 0.107
Cr 0.108 0.747 0.779
Cr 0.599 0.848 0.878
Cr 0.256 0.521 0.551
Cr 0.963 0.179 0.206
Cr 0.815 0.405 0.434
Cl 0.335 0.130 0.923
Cl 0.653 0.455 0.260
Cl 0.066 0.575 0.380
Cl 0.104 0.141 0.386
Cl 0.882 0.565 0.848
Cl 0.317 0.694 0.946
Cl 0.366 0.912 0.717
Cl 0.735 0.796 0.062
Cl 0.418 0.471 0.724
Cl 0.966 0.785 0.599
Cl 0.511 0.672 0.476
Cl 0.006 0.351 0.605
Cl 0.753 0.232 0.039
Cl 0.561 0.254 0.509
Cl 0.190 0.361 0.137
Cl 0.705 0.014 0.267
O 0.838 0.933 0.817
O 0.232 0.993 0.167
Na has 6 Cl/O at 2.24–2.99 Å; Cr has 6 Cl/O at 1.84–2.47 Å.
Volume 20.68 Å³/atom. Energy +3.5 meV/atom.

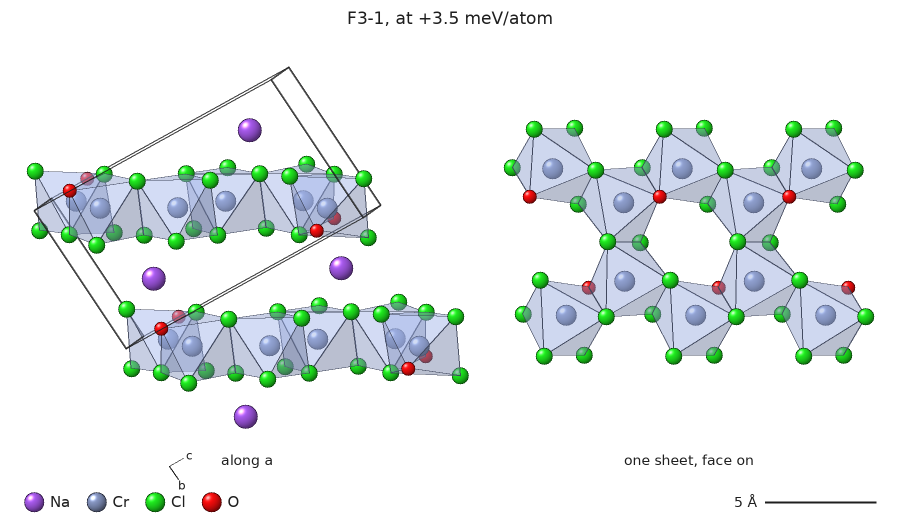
F3-1, at +3.5 meV/atom, seen along a (left) and as one sheet, face on (right), with its conventional cell outlined. Polyhedra are drawn round Cr, and the bonds of Na are left out.

The special quasirandom structure of F3, relaxed:
P1; a 9.130, b 9.260, c 13.689, α 96.0, β 100.2, γ 99.9
Na 0.158 0.370 0.721
Na 0.982 0.649 0.227
Na 0.574 0.923 0.786
Na 0.483 0.157 0.225
Cr 0.243 0.334 0.087
Cr 0.100 0.807 0.764
Cr 0.332 0.162 0.868
Cr 0.126 0.644 0.564
Cr 0.466 0.665 0.209
Cr 0.422 0.820 0.443
Cr 0.747 0.837 0.096
Cr 0.559 0.306 0.784
Cr 0.805 0.647 0.877
Cr 0.657 0.160 0.562
Cr 0.969 0.172 0.214
Cr 0.934 0.351 0.455
Cl 0.606 0.743 0.936
Cl 0.276 0.759 0.276
Cl 0.953 0.589 0.408
Cl 0.120 0.265 0.371
Cl 0.259 0.916 0.921
Cl 0.165 0.043 0.717
Cl 0.879 0.871 0.814
Cl 0.952 0.758 0.041
Cl 0.302 0.703 0.719
Cl 0.220 0.881 0.504
Cl 0.603 0.908 0.590
Cl 0.678 0.604 0.150
Cl 0.305 0.575 0.053
Cl 0.349 0.592 0.487
Cl 0.025 0.390 0.143
Cl 0.393 0.429 0.251
Cl 0.110 0.244 0.929
Cl 0.779 0.260 0.282
Cl 0.494 0.065 0.404
Cl 0.616 0.743 0.368
Cl 0.021 0.584 0.828
Cl 0.739 0.425 0.934
Cl 0.639 0.553 0.730
Cl 0.455 0.261 0.042
Cl 0.786 0.228 0.725
Cl 0.444 0.220 0.614
Cl 0.717 0.392 0.513
Cl 0.174 0.104 0.149
Cl 0.804 0.075 0.057
Cl 0.881 0.118 0.509
Cl 0.528 0.891 0.148
Cl 0.900 0.932 0.257
O 0.510 0.129 0.833
O 0.010 0.730 0.629
O 0.379 0.339 0.817
O 0.076 0.449 0.568
Na has 5 or 6 Cl/O at 2.16–3.14 Å; Cr has 4 or 6 Cl/O at 1.74–2.55 Å (uncounted ones from 2.49).
Volume 21.36 Å³/atom. Energy +39.9 meV/atom.

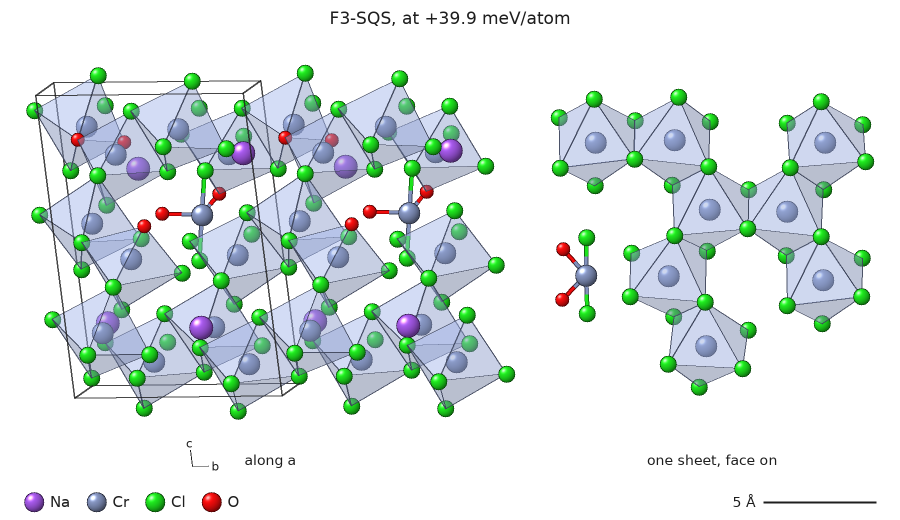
F3-SQS, at +39.9 meV/atom, seen along a (left) and as one sheet, face on (right), with its conventional cell outlined. Polyhedra are drawn round Cr where four to nine neighbours enclose it, and the bonds of Na are left out.

## Competing phases

147 phases of these elements were relaxed in the same potential. They are known or predicted structures, some with an element swapped. The lowest mixture of them with the composition NaCr3Cl8O, by shares of the atoms, with formation energies in eV per atom:
0.1282 of Cr2O3 (R-3c), -2.2819
0.7179 of CrCl3 (R-3), -1.2967
0.1538 of NaCl (Fm-3m), -2.0527
The mixture's formation energy is -1.5393 and that of the lowest state of NaCr3Cl8O is -1.4714 eV per atom, so the crystal lies 67.9 meV/atom above the mixture at 0 K, without zero-point energy. At 0 K in this potential, NaCr3Cl8O is unstable against decomposition into Cr2O3, CrCl3 and NaCl. A competing phase that the list lacks would raise that height.

Other phases, with the space group that each started in, its formation energy in eV per atom and its height in meV per atom above that mixture's plane, which isn't unique, as the mixture has fewer phases than elements:
CrCl2 (C2/m) -1.268, 0
CrCl2 (Cmc21) -1.268, 0
CrCl3 (C2/m) -1.296, 0
CrCl3 (P3212) -1.296, +1
Na2CrCl4 (P21/c) -1.715, +2
Na2CrCl4 (Pbam) -1.715, +2
CrCl2 (Pnnm) -1.266, +2
Na6CrCl8 (Fm-3m) -1.891, +4
Na3CrCl6 (P-31c) -1.743, +7
Na5CrCl8 (Cmmm) -1.828, +8
NaCr2Cl6 (P-31m) -1.445, +10
CrClO (Pmmn) -1.831, +13
Na2CrCl4 (P21/c) -1.697, +19
Na2Cr3Cl8 (R-3m) -1.477, +33
NaCrCl3 (R-3) -1.539, +43
Cr2O3 (Pbcn) -2.238, +44
NaCrCl4 (C2/c) -1.500, +49
NaCrCl3 (R3c) -1.529, +53
Cr2O3 (Ia-3) -2.227, +55
NaCl (P63/mmc) -1.983, +69
Cr2O3 (R-3) -2.212, +70
NaCrCl3 (C2/m) -1.509, +73
NaCrCl3 (C2/c) -1.509, +73
Na3Cr2Cl9 (P63/mmc) -1.527, +94
Cr2Cl2O (Fddd) -1.455, +136
Cr3O4 (I41/amd) -2.083, +140
Cr3O5 (C2/c) -2.140, +193
Na2CrCl6 (P21/c) -1.384, +258
Cr4O7 (P-1) -2.086, +271
NaCrO2 (R-3m) -2.212, +284
NaCr6O11 (P63/mmc) -2.102, +296
NaCrO2 (P63/mmc) -2.197, +298
Cr5O9 (P-1) -2.057, +313
Na2Cr3O6 (C2/m) -2.137, +338
Cr6O11 (P-1) -2.040, +340
Cr7O13 (P-1) -2.028, +358
Cr6O11 (P63/mmc) -2.005, +375
NaCr4O8 (I4/m) -2.030, +413
NaCr2O4 (I41/amd) -2.042, +421
NaCr2O4 (Imma) -2.042, +422
NaCr2O4 (Fd-3m) -2.033, +430
Na4Cl3 (R-3m) -1.705, +444
Na6Cl4O (R-3c) -1.826, +445
Na2Cr7O14 (R-3m) -1.992, +455
CrO2 (P42/mnm) -1.962, +458
CrO2 (Pnnm) -1.962, +458
CrO2 (P-421m) -1.962, +458
CrCl2O (Immm) -1.270, +458
CrCl4 (P-31m) -0.853, +461
CrCl4 (P21/c) -0.849, +464
Na7Cr5O12 (C2/m) -2.071, +495
CrCl4 (P2/c) -0.803, +510
Na2Cr3O7 (P-1) -1.976, +552
CrO2 (Pnma) -1.866, +554
Na2CrO3 (C2/c) -1.995, +641
Na4Cl2O (I4/mmm) -1.752, +643
Na2CrO3 (C2/m) -1.938, +698
Na2CrO3 (C2/c) -1.935, +701
NaCr3O8 (C2/m) -1.833, +727
Na7Cl3O2 (I4/mmm) -1.710, +742
NaCrO3 (Pnma) -1.875, +744
Na9Cr7O24 (R-3c) -1.914, +747
Na2CrO4 (Cmcm) -1.944, +759
NaCrO3 (C2/c) -1.847, +771
Cr5O12 (Pbcn) -1.727, +774
Na10Cl4O3 (I4/mmm) -1.693, +783
Na2CrO4 (R-3) -1.913, +790
Na2Cr3O9 (P21/m) -1.819, +792
Na3CrO4 (Pnma) -1.913, +793
Na3CrO4 (P213) -1.904, +802
Na2CrO4 (P-1) -1.896, +807
Na3CrO4 (I-42m) -1.897, +809
NaCl3 (Pnma) -0.908, +809
NaCl3 (R-3m) -0.887, +830
Na4CrO4 (P-1) -1.861, +847
Cr2O5 (Pmmn) -1.669, +849
Na2Cr2O7 (P-1) -1.813, +850
Na2Cr2O7 (P-1) -1.809, +854
Na2Cr2O7 (C2/c) -1.805, +858
Cr2O5 (Cmcm) -1.647, +872
Na3ClO (Pnma) -1.655, +877
Na3ClO (Pm-3m) -1.651, +881
Cr2O5 (P-1) -1.615, +903
CrCl2O2 (P21) -1.100, +904
Na4CrO4 (Cmcm) -1.794, +914
Cr8O21 (P-1) -1.620, +919
CrCl4O (P-1) -0.686, +927
Na5CrO5 (Pbcm) -1.785, +961
Cr3O8 (Pnnm) -1.572, +973
Na2Cr4O13 (Pc) -1.649, +984
Na2Cr4O13 (P21/c) -1.649, +984
Cr3O8 (C2/m) -1.558, +987
Na2Cr4O13 (P21/c) -1.643, +990
NaCl5 (Cm) -0.598, +1008
Na4CrO5 (I4) -1.730, +1018
Cr3O8 (C2/m) -1.517, +1028
Na4CrO5 (P-1) -1.707, +1041
Cr (Im-3m) 0.000, +1042
Na5CrO4 (Pmn21) -1.624, +1086
CrO3 (Ama2) -1.461, +1131
CrO3 (C2/c) -1.456, +1136
Cr (Pm-3n) 0.131, +1173
CrO3 (P-1) -1.417, +1175
Na2ClO2 (C2/m) -1.320, +1289
Cl2 (Cmce) 0.000, +1382
Cr (Cmcm) 0.366, +1408
Na2O (Fm-3m) -1.399, +1453
Cl2 (P42/ncm) 0.080, +1462
Na2O (P42/mnm) -1.335, +1517
Na2O (Pnnm) -1.335, +1518
NaO (P-62m) -1.256, +1660
NaO (Immm) -1.248, +1668
NaO (Cmce) -1.245, +1671
NaO (P63/mmc) -1.242, +1674
NaClO3 (P213) -0.714, +1972
NaClO3 (Pnma) -0.711, +1975
Cl2O (C2/m) 0.023, +1980
Na2O3 (I-43d) -0.929, +2026
NaClO3 (P213) -0.655, +2031
NaClO4 (Cmcm) -0.628, +2128
NaClO4 (I-42m) -0.625, +2132
NaClO4 (Pnma) -0.614, +2143
NaO2 (Pnnm) -0.833, +2147
NaO2 (Pa-3) -0.829, +2152
NaO2 (P21/c) -0.815, +2165
NaO2 (Pbca) -0.808, +2172
Na6O (P63/m) -0.530, +2249
Na4ClO12 (Im-3) -0.582, +2335
NaO3 (Imm2) -0.576, +2437
NaO4 (P4/mbm) -0.424, +2608
Na2O9 (P21/c) -0.394, +2645
Na (Im-3m) 0.000, +2724
Na (I-43d) 0.000, +2724
Na (P63/mmc) 0.000, +2724
NaO8 (Cm) -0.184, +2882
NaO8 (C2/m) -0.173, +2893
NaO8 (C2) -0.173, +2893
O2 (C2/m) 0.000, +3109
O2 (P41212) 0.003, +3112

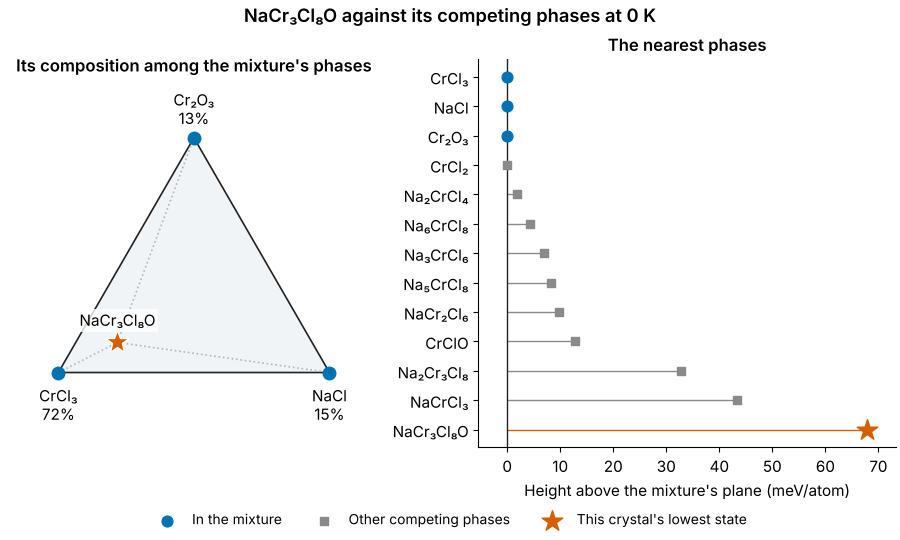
At 0 K the lowest state of NaCr3Cl8O lies 67.9 meV/atom above the lowest mixture of the competing phases that were tried, which by shares of the atoms is 72% CrCl3, 15% NaCl and 13% Cr2O3. On the right, the lowest form of each nearby phase is set against a plane through the mixture's energies. With fewer phases than elements that plane isn't unique, so the other phases' heights depend on its choice.

## The polymorphs against temperature

A polymorph is one ordered structure, or one framework with all its orderings, and states of nearly the same structure count as one. Its free energy is its static energy, with the free energy of its own orderings if it has any, plus harmonic vibrations, which for a framework are interpolated between those of up to three orderings. The symmetry copies of a framework's lowest ordering don't count as entropy in it, though some may remain where its symmetry wasn't found. Polymorphs don't mix: at each temperature the crystal takes the one of lowest free energy. The harmonic estimate flatters floppy frameworks, above all when hot, and knows nothing of melting. Orderings are worked out for only a few frameworks at most, so any other polymorph has no entropy of mixing, and its free energy is an upper bound.

The polymorphs in order of free energy at 300 K, with the space group (at a tolerance of its own, so it can differ from the other tables') and the volume in Å³/atom of the lowest state, and the energy in meV per atom above the products: static, and then the free energy at 100, 300, 600 and 900 K:
F1, P-1, 20.64: +67.8; +66.3, +64.8, +62.4, +59.3 (orderings of one framework)
F2, P1, 20.61: +71.1; +69.4, +67.2, +63.6, +59.4 (orderings of one framework)
F3-1, P-1, 20.68: +71.4; +69.9, +68.5, +66.7, +65.1 (vibrations borrowed from the most alike state)
S34, P-1, 20.84: +74.7; +72.2, +68.8, +64.0, +59.6
F3-3, P1, 20.52: +71.9; +70.3, +69.0, +67.2, +65.6 (vibrations borrowed from the most alike state)
F3, P1, 20.78: +72.2; +70.8, +69.3, +66.5, +63.0 (orderings of one framework)
S22, P1, 20.57: +72.7; +71.1, +69.5, +67.4, +65.7
S29, P1, 20.70: +73.8; +72.3, +70.8, +68.8, +67.3
S54, P1, 20.77: +76.5; +74.6, +72.4, +69.4, +66.8
S39, P1, 20.67: +75.0; +73.7, +72.5, +71.0, +70.0
S55, P-1, 20.85: +76.7; +75.0, +73.1, +70.5, +68.3
S83, P-1, 20.57: +78.5; +77.0, +75.8, +74.1, +72.9
S138, P1, 20.45: +81.5; +79.7, +77.7, +74.9, +72.5
S431, P1, 23.17: +99.3; +97.9, +96.7, +95.2, +94.2 (vibrations borrowed from the most alike state)
S588, Cm, 21.50: +104.8; +103.8, +103.5, +103.4, +103.7

Would NaCr3Cl8O split into other compounds? At each temperature in K, its lowest polymorph, that polymorph's free energy in meV per atom above the products', so that it splits where this is positive, and the reaction:
0 (static): S1, +67.9; 3 NaCr3Cl8O → Cr2O3 + 7 CrCl3 + 3 NaCl
100: F1, +66.3; 3 NaCr3Cl8O → Cr2O3 + 7 CrCl3 + 3 NaCl
200: F1, +65.6; 3 NaCr3Cl8O → Cr2O3 + 7 CrCl3 + 3 NaCl
300: F1, +64.8; 3 NaCr3Cl8O → Cr2O3 + 7 CrCl3 + 3 NaCl
450: F1, +63.4; 3 NaCr3Cl8O → Cr2O3 + 6 CrCl3 + Na3CrCl6
600: F1, +62.4; 3 NaCr3Cl8O → Cr2O3 + 6 CrCl3 + Na3CrCl6
750: F1, +61.3; 3 NaCr3Cl8O → Cr2O3 + 6 CrCl3 + Na3CrCl6
900: F1, +59.3; 3 NaCr3Cl8O → Cr2O3 + 6 CrCl3 + Na3CrCl6

In this potential, at 100, 200 and 300 K NaCr3Cl8O is unstable, and would split into Cr2O3, CrCl3 and NaCl; at 450, 600, 750 and 900 K it is unstable, and would split into Cr2O3, CrCl3 and Na3CrCl6. The products are the lowest mixture of the competing phases at each temperature, as ordered harmonic solids or ideal gases at 1 bar. There are no liquids, so a temperature at which a gas appears is rough. They form no solid solutions, which flatters a hot crystal. Nothing here says how fast it would split.

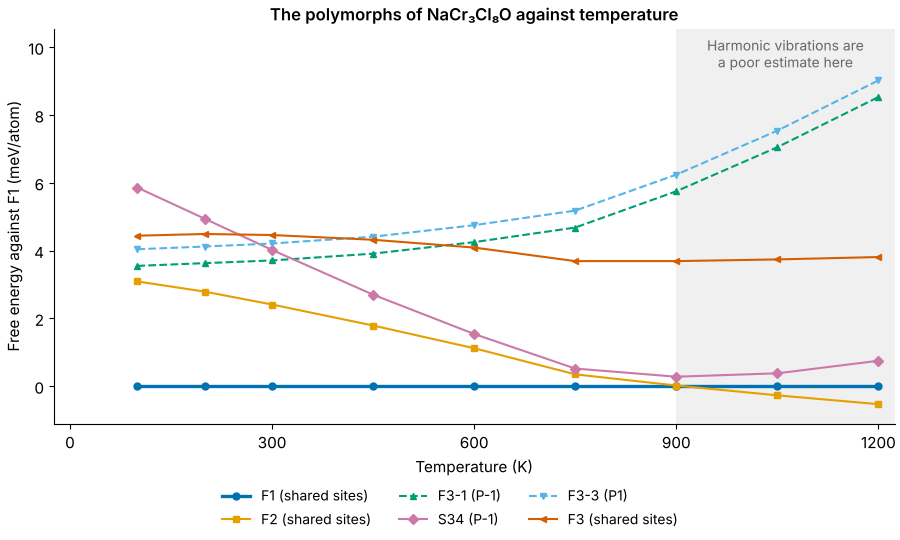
The free energies of the 6 polymorphs that come nearest to the lowest at some temperature up to 900 K, each with harmonic vibrations and any orderings of its own. The lowest is F1 from 100 to 900 K. The next is F2 at 300 K, 2.4 meV/atom higher, and F2 at 900 K, 0.0 meV/atom higher. Dashed lines are rough: F3-1 and F3-3 have a like state's vibrations.

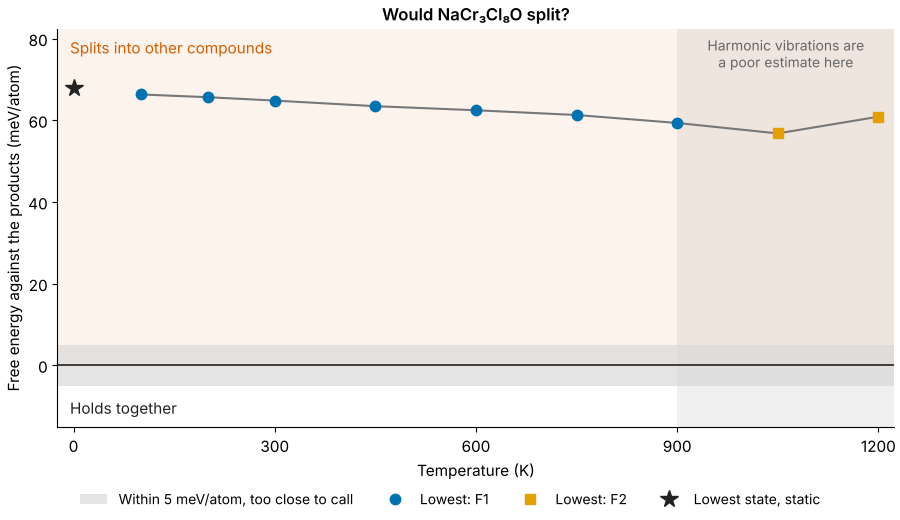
The free energy of the lowest polymorph against the lowest products at each temperature, in the learned potential with harmonic vibrations on both sides. It lies at +64.8 meV/atom at 300 K and +59.3 at 900 K. The products are Cr2O3, CrCl3 and NaCl at 300 K, and Cr2O3, CrCl3 and Na3CrCl6 at 900 K. By 1200 K they are Cr2O3, Na3CrCl6 and CrCl3 gas. They form no solid solutions, and nothing is allowed to melt.
